# Inelastic neutron scattering: Cs2SrRhCl7, polymorph S1

The nominal charges in Cs2SrRhCl7 are Cs +1, Sr +2, Rh +3 and Cl -1.

The phonons here are calculated in the learned interatomic potential that was used for the structure search.

A neutron that creates a phonon loses that phonon's energy, so the scattering at each momentum transfer Q maps the spectrum. For one mode of angular frequency ω and eigenvector e, the strength is |Σ b·exp(−Q·U·Q/2)·(Q·e)/√m|²·(n + 1)·ħ/(2ω). Σ runs over the primitive cell's N atoms, b is the natural element's coherent scattering length in pymatgen's table, U the atom's mean square displacement, m its mass and n the mode's occupation. The dynamical matrix is taken at Q with the atoms' positions in its phases, so e already holds the phase factor through which the atoms interfere. S(Q, E) is the sum of the strengths in an energy bin, averaged over the directions of Q, and divided by N and by the bin's width. Modes under 0.1 THz are left out.

Polymorph S1's values are those of ordering S1 (P2_1, 22 atoms) alone. It stands for 100% of the weight at 300 K, which is its own and that of any other orderings that weren't calculated and are assigned to it. It is periodic, so disorder among the sites isn't included.

## Polymorph S1

The phonons are the learned potential's, from a supercell of 198 atoms. In each of 40 shells of Q, 0.25 1/Å thick, 100 vectors were drawn at random. The table gives S(Q, E) in thousandths of fm² per meV and atom, averaged over ranges of Q in 1/Å. Empty rows are skipped. Below the optical modes the scattering comes from few of the vectors, and is the least sure. Warming fills the low modes, but its thermal factor also weakens every one-phonon line, so the warm spectrum can lie under the cold one at high energies.

| Energy (meV) | 20 K, Q 0 to 2 | 20 K, Q 2 to 4 | 20 K, Q 4 to 6 | 20 K, Q 6 to 8 | 20 K, Q 8 to 10 | 300 K, Q 2 to 10 |
| --- | --- | --- | --- | --- | --- | --- |
| 0.0 to 1.1 | 2.0 | 74.1 | 56.2 | 320.6 | 141.8 | 731.6 |
| 1.1 to 2.3 | 6.4 | 107.7 | 216.1 | 366.9 | 476.6 | 937.6 |
| 2.3 to 3.4 | 23.5 | 268.3 | 578.1 | 1010.2 | 1436.2 | 1633.0 |
| 3.4 to 4.5 | 17.6 | 180.2 | 403.9 | 764.6 | 993.2 | 1029.2 |
| 4.5 to 5.6 | 19.2 | 180.2 | 410.0 | 686.2 | 897.7 | 714.7 |
| 5.6 to 6.8 | 15.4 | 135.7 | 318.5 | 569.3 | 792.7 | 565.8 |
| 6.8 to 7.9 | 17.3 | 134.0 | 315.3 | 540.9 | 746.9 | 448.9 |
| 7.9 to 9.0 | 14.3 | 138.3 | 323.1 | 582.0 | 802.5 | 469.3 |
| 9.0 to 10.2 | 15.8 | 145.6 | 325.4 | 606.7 | 821.8 | 470.1 |
| 10.2 to 11.3 | 8.3 | 65.3 | 160.1 | 304.6 | 383.7 | 195.1 |
| 11.3 to 12.4 | 7.3 | 55.8 | 152.5 | 267.3 | 392.5 | 180.5 |
| 12.4 to 13.5 | 7.2 | 62.1 | 147.3 | 248.8 | 374.8 | 176.5 |
| 13.5 to 14.7 | 7.8 | 73.7 | 203.1 | 314.7 | 468.2 | 217.1 |
| 14.7 to 15.8 | 4.5 | 33.2 | 83.9 | 155.5 | 222.2 | 96.1 |
| 15.8 to 16.9 | 3.7 | 22.1 | 55.7 | 96.4 | 137.6 | 55.7 |
| 16.9 to 18.0 | 4.1 | 29.6 | 80.4 | 133.2 | 197.5 | 76.5 |
| 18.0 to 19.2 | 7.9 | 56.4 | 154.2 | 256.8 | 333.2 | 122.9 |
| 19.2 to 20.3 | 9.8 | 70.5 | 177.1 | 289.3 | 441.6 | 145.8 |
| 20.3 to 21.4 | 8.9 | 57.7 | 156.7 | 289.2 | 411.3 | 131.9 |
| 21.4 to 22.6 | 11.3 | 65.3 | 164.2 | 265.0 | 446.5 | 142.9 |
| 22.6 to 23.7 | 17.0 | 95.1 | 240.7 | 423.7 | 582.3 | 212.0 |
| 23.7 to 24.8 | 8.8 | 44.1 | 125.4 | 210.6 | 340.1 | 110.5 |
| 24.8 to 25.9 | 11.1 | 65.5 | 160.4 | 285.7 | 434.1 | 137.0 |
| 25.9 to 27.1 | 9.1 | 43.9 | 105.2 | 190.1 | 269.4 | 87.2 |
| 27.1 to 28.2 | 1.8 | 10.5 | 27.4 | 38.6 | 68.0 | 14.2 |
| 28.2 to 29.3 | 2.6 | 11.2 | 31.1 | 53.8 | 71.3 | 14.8 |
| 29.3 to 30.5 | 0.7 | 4.6 | 10.4 | 17.5 | 21.4 | 4.9 |
| 35.0 to 36.1 | 1.5 | 18.8 | 48.2 | 74.7 | 107.9 | 34.7 |
| 36.1 to 37.2 | 6.3 | 55.9 | 130.8 | 256.5 | 371.4 | 104.1 |
| 37.2 to 38.3 | 0.7 | 4.0 | 9.8 | 13.0 | 24.5 | 6.5 |
| 38.3 to 39.5 | 6.5 | 32.0 | 73.0 | 132.4 | 181.6 | 52.1 |
| 39.5 to 40.6 | 1.1 | 5.8 | 21.6 | 34.3 | 44.0 | 14.1 |
| 40.6 to 41.7 | 4.4 | 17.1 | 54.9 | 97.2 | 136.2 | 39.5 |
| 41.7 to 42.9 | 4.2 | 20.9 | 63.7 | 118.3 | 164.3 | 46.2 |
| 42.9 to 44.0 | 0.7 | 3.0 | 11.7 | 17.0 | 22.3 | 7.0 |

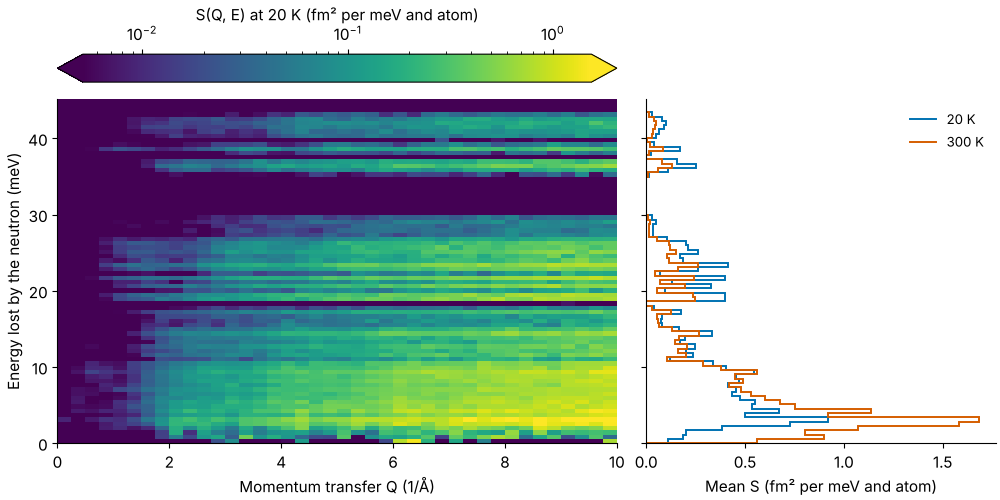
The coherent one-phonon scattering by a powder of S1 at 20 K (left, on a logarithmic scale), and its mean over Q from 2 to 10 1/Å at two temperatures (right). The speckle comes from sampling 100 vectors in each shell of Q.

These are the peaks of the mean spectrum at 20 K. A peak is a bin, 0.56 meV wide, that stands over three combined standard errors above the dip between it and any higher one. The search starts after the first bin that lies wholly above 0.1 THz, and at most the ten highest are listed.

| Energy (meV) | THz | S (fm² per meV and atom) | Standard error of S over ten batches of directions |
| --- | --- | --- | --- |
| 3.1 | 0.75 | 0.9187 | ±0.0266 |
| 4.2 | 1.02 | 0.6726 | ±0.0189 |
| 9.3 | 2.25 | 0.5442 | ±0.0151 |
| 14.4 | 3.48 | 0.3335 | ±0.0097 |
| 18.9 | 4.57 | 0.4001 | ±0.0076 |
| 20.6 | 4.98 | 0.3286 | ±0.0131 |
| 21.7 | 5.25 | 0.3984 | ±0.0073 |
| 23.4 | 5.66 | 0.4113 | ±0.0098 |
| 25.1 | 6.07 | 0.2608 | ±0.0088 |
| 36.4 | 8.80 | 0.2527 | ±0.0051 |

## Limits

As a test, six supercells were drawn from the harmonic phonons' own distribution of displacements, with zero-point motion. This is the rms force that the harmonic constants miss in them, as a share of the whole, at the first of 100, 300 and 600 K where it passes 40%. A large share need not shift an element's mean frequency much.

| T (K) | All atoms of S1 | Cl | Sr | Rh | Cs |
| --- | --- | --- | --- | --- | --- |
| 300 | 37% | 37% | 54% | 19% | 57% |
| 600 | 71% | 70% | 79% | 25% | 90% |

The bars cover the sampling alone. Incoherent scattering, absorption, scattering by several phonons and the modes' widths are left out, as is which Q and E an instrument can reach. With the force constants interpolated between the supercell's own wave vectors, S1 has imaginary modes down to 0.04i THz, which are left out of any sum that meets them. They may be artefacts of that interpolation. In S1 71% of the rms force at 600 K isn't harmonic, so its values at that temperature and above are rough. For Cs in S1 57% of the rms force isn't harmonic at 300 K, so that element's motion is rough from there. No separate long-range electric term is added to the phonons, so the splitting of longitudinal from transverse optical modes is missing at Γ and rough near it. Neutrons are strongly absorbed by natural Rh, and that absorption is left out.
